# Raman spectra of a single crystal: MnSnN6O18, polymorph S1

The nominal charges in MnSnN6O18 are Mn +4, Sn +2, N +5 and O -2.

The modes are from r²SCAN+rVV10 with a Hubbard U of 3.92 eV on Mn, and the response to a field from HSE06, in our DFT code. The log of the vibrations tells of the spins and the U.

A single crystal shows a mode's Raman tensor entry by entry. With the laser polarised along i and the analyser along j, a line's area goes as the square of the entry ij, summed over a degenerate mode's partners, times (ν₀ − ν)⁴ (n + 1)/ν, as in a powder. So turning the crystal sorts the lines by symmetry. The tensors are those calculated for the Raman spectrum, in the Cartesian axes of the relaxed cell, and are printed in its log.

The largest area is that of the mode at 365 cm⁻¹ (A) in the geometry xx, where the squared entry is 2.9381 Å⁴/amu. With that as 100, at 532 nm and 300 K, the areas are:

| cm⁻¹ | Symmetry | xx | yy | zz | yz | xz | xy |
| --- | --- | --- | --- | --- | --- | --- | --- |
| 69.5 | E | 5.4 | 5.4 | 0.0 | 34.1 | 34.1 | 5.4 |
| 76.4 | A | 6.3 | 6.3 | 1.5 | 0.0 | 0.0 | 0.0 |
| 77.7 | E | 0.1 | 0.1 | 0.0 | 34.7 | 34.7 | 0.1 |
| 88.8 | A | 0.1 | 0.1 | 0.1 | 0.0 | 0.0 | 0.0 |
| 107.2 | A | 0.0 | 0.0 | 0.2 | 0.0 | 0.0 | 0.0 |
| 109.7 | E | 9.7 | 9.7 | 0.0 | 2.3 | 2.3 | 9.7 |
| 118.9 | E | 0.8 | 0.8 | 0.0 | 0.5 | 0.5 | 0.8 |
| 120.1 | A | 0.4 | 0.4 | 0.1 | 0.0 | 0.0 | 0.0 |
| 132.8 | A | 9.0 | 9.0 | 0.0 | 0.0 | 0.0 | 0.0 |
| 135.1 | E | 2.8 | 2.8 | 0.0 | 6.1 | 6.1 | 2.8 |
| 153.6 | A | 8.4 | 8.4 | 1.2 | 0.0 | 0.0 | 0.0 |
| 159.4 | E | 9.2 | 9.2 | 0.0 | 5.1 | 5.1 | 9.2 |
| 165.3 | A | 6.4 | 6.4 | 0.8 | 0.0 | 0.0 | 0.0 |
| 173.2 | E | 1.4 | 1.4 | 0.0 | 11.3 | 11.3 | 1.4 |
| 194.9 | E | 7.0 | 7.0 | 0.0 | 7.1 | 7.1 | 7.0 |
| 205.8 | A | 20.5 | 20.5 | 0.3 | 0.0 | 0.0 | 0.0 |
| 208.1 | E | 5.4 | 5.4 | 0.0 | 26.3 | 26.3 | 5.4 |
| 223.9 | A | 6.9 | 6.9 | 0.0 | 0.0 | 0.0 | 0.0 |
| 227.4 | E | 0.7 | 0.7 | 0.0 | 34.4 | 34.4 | 0.7 |
| 261.0 | A | 0.7 | 0.7 | 2.3 | 0.0 | 0.0 | 0.0 |
| 278.8 | E | 2.2 | 2.2 | 0.0 | 5.4 | 5.4 | 2.2 |
| 283.4 | A | 5.5 | 5.5 | 4.6 | 0.0 | 0.0 | 0.0 |
| 339.3 | E | 4.0 | 4.0 | 0.0 | 8.6 | 8.6 | 4.0 |
| 364.5 | A | 100.0 | 100.0 | 44.4 | 0.0 | 0.0 | 0.0 |
| 372.3 | A | 0.5 | 0.5 | 0.0 | 0.0 | 0.0 | 0.0 |
| 384.0 | E | 0.1 | 0.1 | 0.0 | 0.2 | 0.2 | 0.1 |
| 698.0 | A | 9.3 | 9.3 | 2.5 | 0.0 | 0.0 | 0.0 |
| 704.5 | E | 4.1 | 4.1 | 0.0 | 0.3 | 0.3 | 4.1 |
| 705.1 | A | 1.2 | 1.2 | 0.2 | 0.0 | 0.0 | 0.0 |
| 710.0 | E | 3.1 | 3.1 | 0.0 | 0.0 | 0.0 | 3.1 |
| 726.8 | E | 8.7 | 8.7 | 0.0 | 0.8 | 0.8 | 8.7 |
| 726.9 | A | 7.0 | 7.0 | 2.4 | 0.0 | 0.0 | 0.0 |
| 740.7 | A | 14.7 | 14.7 | 3.8 | 0.0 | 0.0 | 0.0 |
| 742.2 | E | 2.3 | 2.3 | 0.0 | 0.1 | 0.1 | 2.3 |
| 797.1 | A | 5.3 | 5.3 | 2.0 | 0.0 | 0.0 | 0.0 |
| 797.6 | A | 1.8 | 1.8 | 1.1 | 0.0 | 0.0 | 0.0 |
| 799.2 | E | 1.3 | 1.3 | 0.0 | 1.0 | 1.0 | 1.3 |
| 800.1 | E | 0.0 | 0.0 | 0.0 | 0.3 | 0.3 | 0.0 |
| 965.8 | E | 2.8 | 2.8 | 0.0 | 4.8 | 4.8 | 2.8 |
| 974.7 | A | 2.9 | 2.9 | 0.2 | 0.0 | 0.0 | 0.0 |
| 994.5 | E | 0.7 | 0.7 | 0.0 | 2.1 | 2.1 | 0.7 |
| 1031.9 | A | 61.3 | 61.3 | 4.7 | 0.0 | 0.0 | 0.0 |
| 1241.9 | A | 0.0 | 0.0 | 0.0 | 0.0 | 0.0 | 0.0 |
| 1243.3 | E | 2.9 | 2.9 | 0.0 | 2.4 | 2.4 | 2.9 |
| 1262.2 | E | 4.6 | 4.6 | 0.0 | 1.4 | 1.4 | 4.6 |
| 1329.6 | A | 79.8 | 79.8 | 11.6 | 0.0 | 0.0 | 0.0 |
| 1591.6 | A | 6.4 | 6.4 | 0.6 | 0.0 | 0.0 | 0.0 |
| 1593.3 | E | 2.4 | 2.4 | 0.0 | 0.0 | 0.0 | 2.4 |
| 1608.1 | E | 10.0 | 10.0 | 0.0 | 1.1 | 1.1 | 10.0 |
| 1647.1 | A | 8.2 | 8.2 | 0.0 | 0.0 | 0.0 | 0.0 |

The polar modes' values are for transverse waves, and a geometry that makes a longitudinal or an oblique wave would shift them.

The Raman tensors are static ones, which hold for a laser well below the crystal's electronic transitions. On its k-mesh, r²SCAN+rVV10+U gives a gap of 2.94 eV and a smallest direct gap of 2.99 eV. The HSE06 run for the field gives a gap of 3.83 eV on its own mesh. The laser's 2.33 eV is 0.61 eV below the smallest calculated gap, where the approach to resonance can already strengthen some lines more than others.

These gaps are only a guide to where absorption starts, since semilocal functionals tend to make gaps too small, a k-mesh can miss the band edges, and excitons are left out. The modes' frequencies and symmetries don't depend on the laser, but the strengths are those of scattering far from resonance, and a spectrum measured with this laser may have different ones.

A band gap doesn't give the energies of any transitions within the d shell of Mn, which can lie below it. One near the laser's energy could change the lines' strengths.

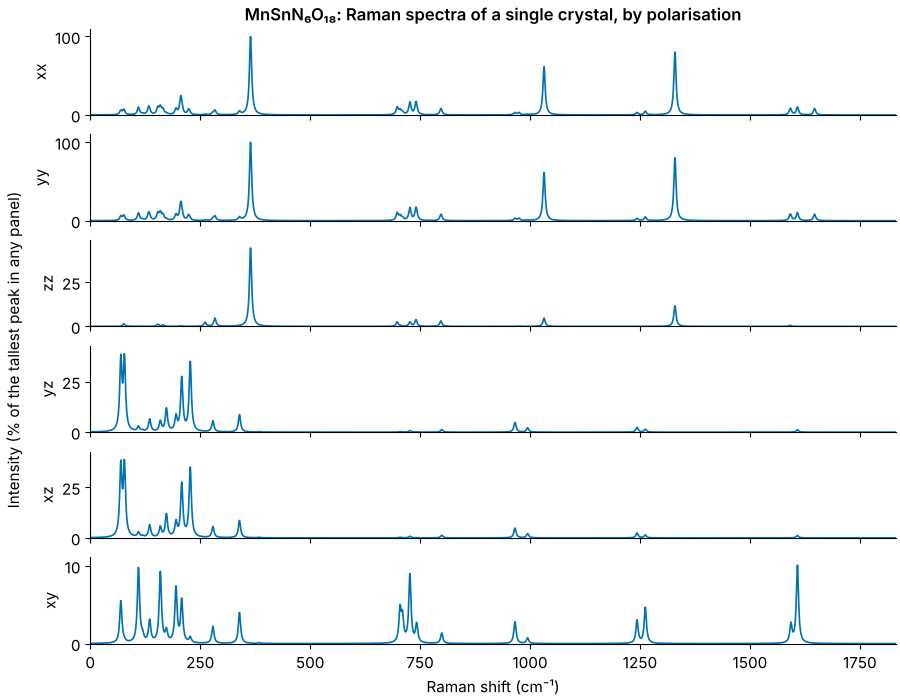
The Raman spectra of a single crystal of polymorph S1 of MnSnN6O18 at 532 nm and 300 K, with resonance left out. Each panel's two letters are the Cartesian axes along which the incoming and the scattered light are polarised, and each has its own scale. Lines are drawn 6 cm⁻¹ wide.
